# Local structure and the atoms' vibrations: Np5Ge4F28, polymorph S4

The nominal charges in Np5Ge4F28 are Np +4, Ge +2 and F -1.

The potential here is PET-OMat (pet-omat-s v1.0.0), an open one that learned PBE and covers these elements. It has no spin–orbit coupling, and no bar covers that. Np is given a mass of 237.05, and the heat and damage of radioactive decay are left out.

Total scattering and X-ray absorption fine structure see distances between atoms, blurred by vibration. Neighbours tend to move together, so the blur is less than their separate motions would give. For two atoms joined by the unit vector d, the mean square relative displacement is σ² = d·U₁·d + d·U₂·d − 2⟨(d·u₁)(d·u₂)⟩, where U is an atom's own mean square displacement and the last term is summed over all the phonons with their phases.

Polymorph S4 is an ensemble of orderings. This covers ordering F3-1 (P1, 37 atoms) and ordering F3-2 (P1, 37 atoms), which stand for 89% and 11% of its weight at 300 K, each for itself and for any uncalculated orderings that are assigned to it.

## Ordering F3-1

The phonons are PET-OMat's, from a supercell of 333 atoms and a mesh of 8×8×8 wave vectors. Distances are those of its static structure, with no thermal expansion.

### Near contacts

Each row is a set of contacts that symmetry makes equal, in the first shell of its two elements. Two elements are listed if their shortest distance is within 1.25 times the larger of their nearest-neighbour distances. A shell ends at the widest gap in their distances that begins within 1.35 times the shortest. σ² is in Å². The last column is the share of the two atoms' separate motion at 300 K that their moving together removes.

| Pair | Length (Å) | In the primitive cell | σ² at 20 K | σ² at 100 K | σ² at 200 K | σ² at 300 K | σ² at 450 K | σ² at 600 K | Correlation |
| --- | --- | --- | --- | --- | --- | --- | --- | --- | --- |
| Ge–F | 1.858 | 1 | 0.0026 | 0.0028 | 0.0033 | 0.0040 | 0.0054 | 0.0069 | 94% |
| Ge–F | 1.881 | 1 | 0.0026 | 0.0027 | 0.0030 | 0.0037 | 0.0048 | 0.0061 | 92% |
| Ge–F | 1.886 | 1 | 0.0026 | 0.0027 | 0.0031 | 0.0037 | 0.0049 | 0.0062 | 85% |
| Ge–F | 1.899 | 1 | 0.0027 | 0.0028 | 0.0032 | 0.0040 | 0.0053 | 0.0067 | 85% |
| Ge–F | 1.901 | 1 | 0.0028 | 0.0029 | 0.0033 | 0.0041 | 0.0054 | 0.0069 | 91% |
| Ge–F | 1.906 | 1 | 0.0027 | 0.0028 | 0.0032 | 0.0039 | 0.0052 | 0.0066 | 93% |
| Ge–F | 1.961 | 1 | 0.0035 | 0.0039 | 0.0050 | 0.0066 | 0.0092 | 0.0119 | 92% |
| Ge–F | 1.971 | 1 | 0.0036 | 0.0040 | 0.0052 | 0.0068 | 0.0095 | 0.0123 | 89% |
| Ge–F | 2.048 | 1 | 0.0042 | 0.0049 | 0.0069 | 0.0094 | 0.0133 | 0.0175 | 75% |
| Ge–F | 2.066 | 1 | 0.0044 | 0.0050 | 0.0069 | 0.0094 | 0.0134 | 0.0175 | 79% |
| Ge–F | 2.092 | 1 | 0.0050 | 0.0068 | 0.0106 | 0.0149 | 0.0216 | 0.0285 | 79% |
| Ge–F | 2.124 | 1 | 0.0084 | 0.0166 | 0.0299 | 0.0438 | 0.0649 | 0.0862 | 11% |
| Ge–F | 2.233 | 1 | 0.0098 | 0.0228 | 0.0424 | 0.0626 | 0.0931 | 0.1238 | −12% |
| Np–F | 2.067 | 1 | 0.0020 | 0.0020 | 0.0021 | 0.0024 | 0.0031 | 0.0038 | 95% |
| Np–F | 2.076 | 1 | 0.0020 | 0.0021 | 0.0023 | 0.0027 | 0.0034 | 0.0043 | 91% |
| Np–F | 2.078 | 1 | 0.0022 | 0.0022 | 0.0025 | 0.0030 | 0.0040 | 0.0050 | 93% |
| Np–F | 2.079 | 1 | 0.0021 | 0.0022 | 0.0024 | 0.0028 | 0.0037 | 0.0046 | 93% |
| Np–F | 2.158 | 1 | 0.0032 | 0.0045 | 0.0068 | 0.0093 | 0.0134 | 0.0176 | 63% |
| Np–F | 2.197 | 1 | 0.0027 | 0.0029 | 0.0036 | 0.0045 | 0.0062 | 0.0080 | 75% |
| Np–F | 2.227 | 1 | 0.0028 | 0.0030 | 0.0038 | 0.0049 | 0.0068 | 0.0087 | 82% |
| Np–F | 2.233 | 1 | 0.0030 | 0.0033 | 0.0043 | 0.0056 | 0.0078 | 0.0101 | 69% |
| Np–F | 2.238 | 1 | 0.0040 | 0.0060 | 0.0095 | 0.0135 | 0.0196 | 0.0258 | 50% |
| Np–F | 2.245 | 1 | 0.0031 | 0.0035 | 0.0046 | 0.0060 | 0.0084 | 0.0109 | 65% |
| Np–F | 2.245 | 1 | 0.0031 | 0.0033 | 0.0042 | 0.0055 | 0.0076 | 0.0099 | 82% |
| Np–F | 2.251 | 1 | 0.0031 | 0.0033 | 0.0042 | 0.0054 | 0.0075 | 0.0097 | 73% |
| Np–F | 2.252 | 1 | 0.0029 | 0.0031 | 0.0040 | 0.0051 | 0.0071 | 0.0091 | 78% |
| Np–F | 2.256 | 1 | 0.0032 | 0.0034 | 0.0044 | 0.0057 | 0.0079 | 0.0103 | 88% |
| Np–F | 2.267 | 1 | 0.0028 | 0.0031 | 0.0039 | 0.0051 | 0.0070 | 0.0090 | 79% |
| Np–F | 2.275 | 1 | 0.0032 | 0.0035 | 0.0046 | 0.0061 | 0.0086 | 0.0112 | 75% |
| Np–F | 2.277 | 1 | 0.0034 | 0.0038 | 0.0052 | 0.0069 | 0.0098 | 0.0128 | 65% |
| Np–F | 2.300 | 1 | 0.0034 | 0.0038 | 0.0051 | 0.0067 | 0.0095 | 0.0124 | 73% |
| Np–F | 2.300 | 1 | 0.0029 | 0.0032 | 0.0042 | 0.0054 | 0.0076 | 0.0098 | 77% |
| Np–F | 2.302 | 1 | 0.0034 | 0.0038 | 0.0051 | 0.0068 | 0.0096 | 0.0125 | 72% |
| Np–F | 2.302 | 1 | 0.0036 | 0.0044 | 0.0064 | 0.0087 | 0.0125 | 0.0163 | 54% |
| Np–F | 2.308 | 1 | 0.0032 | 0.0036 | 0.0049 | 0.0065 | 0.0092 | 0.0120 | 61% |
| Np–F | 2.309 | 1 | 0.0033 | 0.0037 | 0.0049 | 0.0065 | 0.0091 | 0.0119 | 74% |
| Np–F | 2.311 | 1 | 0.0032 | 0.0038 | 0.0053 | 0.0071 | 0.0101 | 0.0131 | 62% |
| Np–F | 2.313 | 1 | 0.0035 | 0.0043 | 0.0062 | 0.0084 | 0.0120 | 0.0157 | 53% |
| Np–F | 2.314 | 1 | 0.0035 | 0.0039 | 0.0053 | 0.0072 | 0.0101 | 0.0132 | 70% |
| Np–F | 2.321 | 1 | 0.0035 | 0.0041 | 0.0056 | 0.0076 | 0.0108 | 0.0140 | 69% |
| Np–F | 2.323 | 1 | 0.0037 | 0.0045 | 0.0064 | 0.0087 | 0.0125 | 0.0163 | 60% |
| Np–F | 2.327 | 1 | 0.0036 | 0.0040 | 0.0055 | 0.0074 | 0.0104 | 0.0136 | 66% |
| Np–F | 2.328 | 1 | 0.0035 | 0.0043 | 0.0061 | 0.0083 | 0.0118 | 0.0154 | 54% |
| Np–F | 2.329 | 1 | 0.0033 | 0.0039 | 0.0055 | 0.0074 | 0.0104 | 0.0136 | 72% |
| Np–F | 2.337 | 1 | 0.0036 | 0.0041 | 0.0057 | 0.0076 | 0.0108 | 0.0141 | 61% |
| Np–F | 2.351 | 1 | 0.0038 | 0.0045 | 0.0064 | 0.0088 | 0.0126 | 0.0165 | 73% |
| Np–F | 2.359 | 1 | 0.0033 | 0.0039 | 0.0054 | 0.0073 | 0.0104 | 0.0136 | 69% |
| Np–F | 2.374 | 1 | 0.0036 | 0.0043 | 0.0062 | 0.0084 | 0.0120 | 0.0157 | 58% |
| Np–F | 2.394 | 1 | 0.0033 | 0.0040 | 0.0057 | 0.0077 | 0.0110 | 0.0144 | 68% |
| Np–F | 2.489 | 1 | 0.0044 | 0.0060 | 0.0095 | 0.0134 | 0.0195 | 0.0257 | 60% |
| Np–F | 2.532 | 1 | 0.0052 | 0.0077 | 0.0128 | 0.0184 | 0.0270 | 0.0357 | 47% |

Where a shell is narrow, a measurement sees its thermal σ² and the static variance of its lengths added together. By kind, and split at any gap of over 0.2 Å, these are:

| Pair | Contacts in the primitive cell | Mean length (Å) | Static variance (Å²) | Thermal σ² at 20 K (Å²) | At 300 K | Range of lengths (Å) | Range of σ² at 300 K |
| --- | --- | --- | --- | --- | --- | --- | --- |
| Ge–F | 13 | 1.987 | 0.0124 | 0.0042 | 0.0136 | 1.858 to 2.233 | 0.0037 to 0.0626 |
| Np–F | 38 | 2.280 | 0.0095 | 0.0032 | 0.0071 | 2.067 to 2.532 | 0.0024 to 0.0184 |

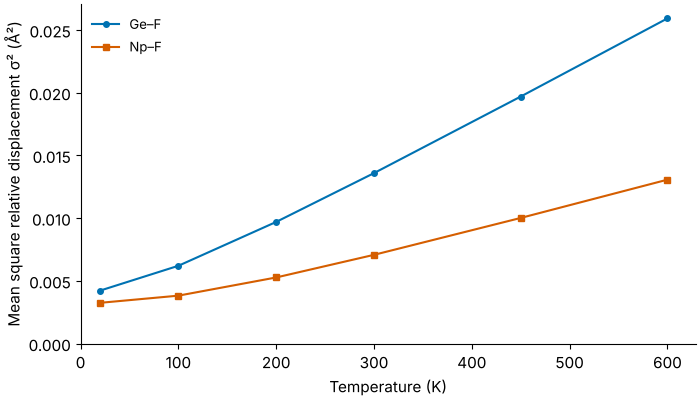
The mean σ² of each kind of near contact in ordering F3-1. A stiff bond has a small value that rises slowly.

### Pair distribution

Every pair within 13.5 Å adds a Gaussian of variance σ² at its distance. With ρᵢⱼ(r) the pairs of two elements per Å and per atom, each counted from both of its atoms, ρ the atoms per Å³ and w an element's weight, G(r) = Σ wᵢ·wⱼ·ρᵢⱼ(r)/(⟨w⟩²·r) − 4πr·ρ. Here ρ = 1/17.359. For X-rays w is taken as the atomic number, and for neutrons it is the natural element's scattering length in pymatgen's table. At 300 K, in 1/Å²:

| r (Å) | X-rays | neutrons |
| --- | --- | --- |
| 1.20 | −0.87 | −0.87 |
| 1.30 | −0.94 | −0.94 |
| 1.40 | −1.01 | −1.01 |
| 1.50 | −1.08 | −1.08 |
| 1.60 | −1.16 | −1.15 |
| 1.70 | −1.21 | −1.20 |
| 1.80 | −1.02 | −0.76 |
| 1.90 | −0.60 | 0.11 |
| 2.00 | −0.45 | −0.12 |
| 2.10 | 0.57 | 0.54 |
| 2.20 | 2.02 | 1.65 |
| 2.30 | 3.42 | 2.83 |
| 2.40 | 1.03 | 0.97 |
| 2.50 | −0.86 | −0.21 |
| 2.60 | −1.27 | 0.08 |
| 2.70 | −1.34 | 0.56 |
| 2.80 | −1.44 | 0.54 |
| 2.90 | −1.59 | 0.11 |
| 3.00 | −1.74 | −0.36 |
| 3.10 | −1.85 | −0.70 |
| 3.20 | −1.94 | −0.93 |
| 3.30 | −1.99 | −1.10 |
| 3.40 | −2.03 | −1.22 |
| 3.50 | −2.06 | −1.30 |
| 3.60 | −2.06 | −1.33 |
| 3.70 | −1.98 | −1.29 |
| 3.80 | −1.54 | −1.12 |
| 3.90 | 0.09 | −0.62 |
| 4.00 | 0.72 | −0.08 |
| 4.10 | 1.00 | 0.60 |
| 4.20 | 1.23 | 1.14 |
| 4.30 | 1.77 | 1.37 |
| 4.40 | 5.08 | 1.77 |
| 4.50 | 7.37 | 1.92 |
| 4.60 | 5.05 | 1.36 |
| 4.70 | 1.33 | 0.67 |
| 4.80 | −0.30 | 0.34 |
| 4.90 | −0.69 | 0.17 |
| 5.00 | −0.90 | 0.00 |
| 5.10 | −1.04 | −0.18 |
| 5.20 | −1.09 | −0.34 |
| 5.30 | −0.89 | −0.42 |
| 5.40 | −0.43 | −0.38 |
| 5.50 | −0.06 | −0.32 |
| 5.60 | −0.13 | −0.33 |
| 5.70 | −0.44 | −0.41 |
| 5.80 | −0.65 | −0.50 |
| 5.90 | −0.56 | −0.49 |
| 6.00 | −0.21 | −0.36 |
| 6.10 | 0.02 | −0.19 |
| 6.20 | 0.11 | −0.03 |
| 6.30 | 0.26 | 0.18 |
| 6.40 | 0.45 | 0.42 |
| 6.50 | 0.41 | 0.60 |
| 6.60 | 0.18 | 0.61 |
| 6.70 | −0.23 | 0.36 |
| 6.80 | −0.83 | −0.04 |
| 6.90 | −1.37 | −0.35 |
| 7.00 | −1.60 | −0.45 |
| 7.10 | −1.59 | −0.45 |
| 7.20 | −1.64 | −0.52 |
| 7.30 | −1.75 | −0.66 |
| 7.40 | −1.72 | −0.75 |
| 7.50 | −1.48 | −0.70 |
| 7.60 | −1.17 | −0.52 |
| 7.70 | −0.76 | −0.27 |
| 7.80 | −0.44 | −0.11 |
| 7.90 | −0.44 | −0.14 |
| 8.00 | −0.60 | −0.26 |

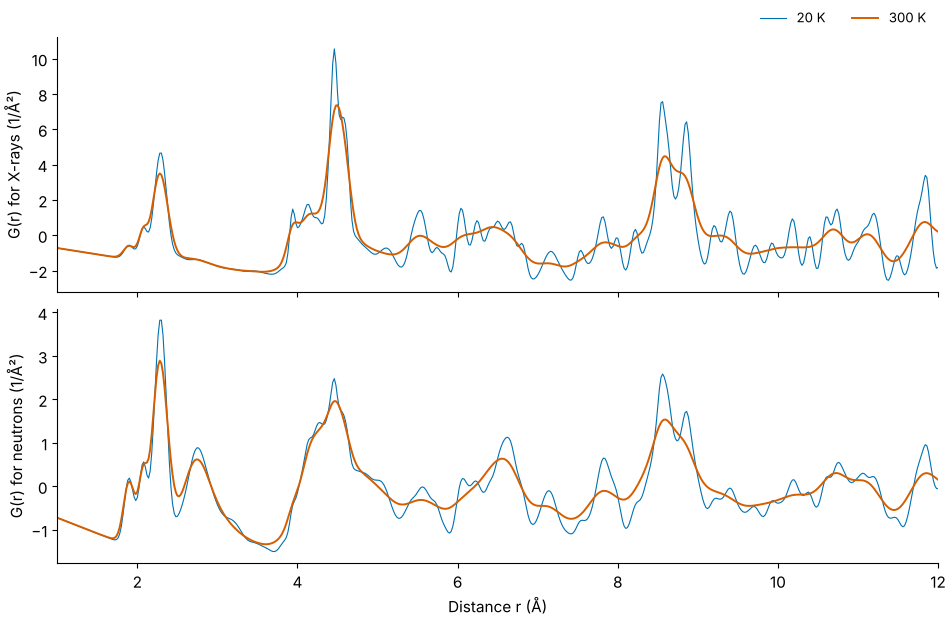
The reduced pair distribution function of ordering F3-1 at 20 and 300 K, weighted for X-rays and for neutrons. The peaks' widths come from harmonic vibration alone, with no instrument's blur.

### Kinetic energies and isotopes

An atom's kinetic energy K is half of its share of every mode's energy, and its mean force constant is its mass times its mean square angular frequency. K exceeds the classical 3kT/2 by an amount that, when hot, goes as the force constant over the mass, so among one element's sites the stiffest draws the heavy isotopes most. Modes too soft to count elsewhere are given their classical energy here. For a nominal isotope one unit heavier than the element's mean mass m, whether or not it has one, ln β = (K/kT − 3/2)/(m + 1), to first order in the mass. For the first site below at 300 K that is (44.289/25.852 − 1.5)/(19.00 + 1) = 10.66×10⁻³. Between two phases at equilibrium the difference of their 1000 ln β is the vibrational part of the fractionation, per thousand. In the heaviest elements the nucleus's size matters more.

| Element | Atoms | Nearest neighbour (Å) | K at 20 K (meV) | K at 300 K | K at 600 K | Force constant (N/m) | 1000 ln β at 300 K | At 600 K |
| --- | --- | --- | --- | --- | --- | --- | --- | --- |
| F | 1 | 1.886 | 22.431 | 44.289 | 80.440 | 88 | 10.66 | 2.79 |
| F | 1 | 2.158 | 20.263 | 43.454 | 79.991 | 74 | 9.05 | 2.35 |
| F | 1 | 2.302 | 20.225 | 42.752 | 79.594 | 62 | 7.69 | 1.97 |
| F | 1 | 1.901 | 21.844 | 43.896 | 80.217 | 81 | 9.90 | 2.57 |
| F | 1 | 2.277 | 21.473 | 43.186 | 79.818 | 69 | 8.53 | 2.19 |
| F | 1 | 1.961 | 20.895 | 43.336 | 79.909 | 72 | 8.82 | 2.28 |
| F | 1 | 2.078 | 21.503 | 44.319 | 80.469 | 89 | 10.72 | 2.82 |
| F | 1 | 2.079 | 20.914 | 44.189 | 80.403 | 87 | 10.47 | 2.75 |
| F | 1 | 2.252 | 21.727 | 43.637 | 80.068 | 77 | 9.40 | 2.43 |
| F | 1 | 2.227 | 22.179 | 43.838 | 80.172 | 80 | 9.79 | 2.53 |
| F | 1 | 1.858 | 20.115 | 43.814 | 80.203 | 81 | 9.74 | 2.56 |
| F | 1 | 2.124 | 20.003 | 42.831 | 79.642 | 63 | 7.84 | 2.02 |
| F | 1 | 2.300 | 22.796 | 43.942 | 80.217 | 81 | 9.99 | 2.57 |
| F | 1 | 2.309 | 22.970 | 44.167 | 80.340 | 85 | 10.42 | 2.69 |
| F | 1 | 1.971 | 22.711 | 43.799 | 80.143 | 79 | 9.71 | 2.50 |
| F | 1 | 2.245 | 20.397 | 43.011 | 79.735 | 66 | 8.19 | 2.11 |
| F | 1 | 2.197 | 23.853 | 44.532 | 80.544 | 91 | 11.13 | 2.89 |
| F | 1 | 2.251 | 19.482 | 42.653 | 79.546 | 60 | 7.49 | 1.92 |
| F | 1 | 2.275 | 22.288 | 43.553 | 80.011 | 75 | 9.24 | 2.37 |
| F | 1 | 2.076 | 21.905 | 44.677 | 80.669 | 96 | 11.41 | 3.01 |
| F | 1 | 2.233 | 22.826 | 43.910 | 80.205 | 81 | 9.93 | 2.56 |
| F | 1 | 1.906 | 23.412 | 44.634 | 80.611 | 93 | 11.33 | 2.95 |
| F | 1 | 2.066 | 20.200 | 42.845 | 79.644 | 63 | 7.87 | 2.02 |
| F | 1 | 2.067 | 21.266 | 44.639 | 80.661 | 96 | 11.34 | 3.00 |
| F | 1 | 2.048 | 20.979 | 43.215 | 79.842 | 70 | 8.58 | 2.21 |
| F | 1 | 1.899 | 23.962 | 44.865 | 80.743 | 98 | 11.77 | 3.08 |
| F | 1 | 2.302 | 22.570 | 43.695 | 80.086 | 77 | 9.51 | 2.45 |
| F | 1 | 1.881 | 23.030 | 44.497 | 80.544 | 91 | 11.06 | 2.89 |
| Ge | 1 | 1.886 | 14.998 | 41.678 | 79.059 | 175 | 1.52 | 0.39 |
| Ge | 1 | 1.881 | 14.832 | 41.738 | 79.094 | 180 | 1.56 | 0.40 |
| Ge | 1 | 1.858 | 14.873 | 41.667 | 79.055 | 175 | 1.52 | 0.39 |
| Ge | 1 | 1.899 | 14.271 | 41.411 | 78.914 | 158 | 1.38 | 0.36 |
| Np | 1 | 2.158 | 11.682 | 40.346 | 78.354 | 302 | not calculated | not calculated |
| Np | 1 | 2.076 | 11.288 | 40.411 | 78.394 | 318 | not calculated | not calculated |
| Np | 1 | 2.233 | 11.522 | 40.318 | 78.338 | 296 | not calculated | not calculated |
| Np | 1 | 2.078 | 11.607 | 40.731 | 78.568 | 385 | not calculated | not calculated |
| Np | 1 | 2.067 | 11.281 | 40.533 | 78.460 | 343 | not calculated | not calculated |

## Ordering F3-2

The phonons are PET-OMat's, from a supercell of 333 atoms and a mesh of 8×8×8 wave vectors. Distances are those of its static structure, with no thermal expansion.

### Near contacts

Each row is a set of contacts that symmetry makes equal, in the first shell of its two elements. Two elements are listed if their shortest distance is within 1.25 times the larger of their nearest-neighbour distances. A shell ends at the widest gap in their distances that begins within 1.35 times the shortest. σ² is in Å². The last column is the share of the two atoms' separate motion at 300 K that their moving together removes.

| Pair | Length (Å) | In the primitive cell | σ² at 20 K | σ² at 100 K | σ² at 200 K | σ² at 300 K | σ² at 450 K | σ² at 600 K | Correlation |
| --- | --- | --- | --- | --- | --- | --- | --- | --- | --- |
| Ge–F | 1.886 | 1 | 0.0026 | 0.0027 | 0.0030 | 0.0037 | 0.0048 | 0.0061 | 92% |
| Ge–F | 1.904 | 1 | 0.0028 | 0.0029 | 0.0033 | 0.0040 | 0.0054 | 0.0068 | 87% |
| Ge–F | 1.910 | 1 | 0.0028 | 0.0029 | 0.0033 | 0.0040 | 0.0054 | 0.0068 | 85% |
| Ge–F | 1.917 | 1 | 0.0028 | 0.0029 | 0.0033 | 0.0041 | 0.0054 | 0.0069 | 92% |
| Ge–F | 1.925 | 1 | 0.0029 | 0.0030 | 0.0035 | 0.0043 | 0.0058 | 0.0074 | 92% |
| Ge–F | 1.933 | 1 | 0.0032 | 0.0035 | 0.0043 | 0.0055 | 0.0076 | 0.0098 | 93% |
| Ge–F | 1.952 | 1 | 0.0033 | 0.0035 | 0.0043 | 0.0056 | 0.0076 | 0.0099 | 77% |
| Ge–F | 1.957 | 1 | 0.0032 | 0.0034 | 0.0041 | 0.0053 | 0.0072 | 0.0093 | 79% |
| Ge–F | 1.973 | 1 | 0.0035 | 0.0038 | 0.0049 | 0.0064 | 0.0089 | 0.0116 | 78% |
| Ge–F | 2.041 | 1 | 0.0049 | 0.0065 | 0.0100 | 0.0140 | 0.0203 | 0.0268 | 55% |
| Ge–F | 2.116 | 1 | 0.0066 | 0.0116 | 0.0201 | 0.0291 | 0.0430 | 0.0570 | 18% |
| Ge–F | 2.138 | 1 | 0.0052 | 0.0068 | 0.0104 | 0.0145 | 0.0211 | 0.0278 | 64% |
| Ge–F | 2.313 | 1 | 0.0088 | 0.0188 | 0.0345 | 0.0507 | 0.0753 | 0.1001 | −10% |
| Ge–F | 2.339 | 1 | 0.0070 | 0.0130 | 0.0229 | 0.0333 | 0.0492 | 0.0653 | 7% |
| Ge–F | 2.345 | 1 | 0.0068 | 0.0109 | 0.0187 | 0.0271 | 0.0399 | 0.0529 | 31% |
| Np–F | 2.053 | 1 | 0.0019 | 0.0020 | 0.0021 | 0.0025 | 0.0031 | 0.0039 | 92% |
| Np–F | 2.057 | 1 | 0.0019 | 0.0020 | 0.0021 | 0.0024 | 0.0030 | 0.0038 | 91% |
| Np–F | 2.083 | 1 | 0.0022 | 0.0022 | 0.0025 | 0.0030 | 0.0039 | 0.0049 | 90% |
| Np–F | 2.128 | 1 | 0.0025 | 0.0027 | 0.0033 | 0.0042 | 0.0057 | 0.0073 | 85% |
| Np–F | 2.141 | 1 | 0.0028 | 0.0030 | 0.0039 | 0.0050 | 0.0069 | 0.0089 | 74% |
| Np–F | 2.157 | 1 | 0.0030 | 0.0037 | 0.0052 | 0.0070 | 0.0099 | 0.0129 | 76% |
| Np–F | 2.208 | 1 | 0.0028 | 0.0029 | 0.0036 | 0.0046 | 0.0064 | 0.0082 | 78% |
| Np–F | 2.214 | 1 | 0.0035 | 0.0045 | 0.0065 | 0.0089 | 0.0128 | 0.0168 | 65% |
| Np–F | 2.220 | 1 | 0.0029 | 0.0031 | 0.0039 | 0.0050 | 0.0069 | 0.0089 | 72% |
| Np–F | 2.229 | 1 | 0.0031 | 0.0034 | 0.0044 | 0.0058 | 0.0081 | 0.0104 | 69% |
| Np–F | 2.273 | 1 | 0.0035 | 0.0042 | 0.0059 | 0.0080 | 0.0114 | 0.0149 | 66% |
| Np–F | 2.275 | 1 | 0.0032 | 0.0036 | 0.0048 | 0.0064 | 0.0090 | 0.0118 | 71% |
| Np–F | 2.277 | 1 | 0.0031 | 0.0035 | 0.0046 | 0.0060 | 0.0085 | 0.0110 | 68% |
| Np–F | 2.280 | 1 | 0.0031 | 0.0034 | 0.0044 | 0.0057 | 0.0080 | 0.0103 | 77% |
| Np–F | 2.283 | 1 | 0.0031 | 0.0034 | 0.0045 | 0.0059 | 0.0083 | 0.0108 | 69% |
| Np–F | 2.284 | 1 | 0.0033 | 0.0036 | 0.0046 | 0.0061 | 0.0086 | 0.0111 | 71% |
| Np–F | 2.288 | 1 | 0.0031 | 0.0035 | 0.0046 | 0.0060 | 0.0084 | 0.0109 | 76% |
| Np–F | 2.291 | 1 | 0.0031 | 0.0036 | 0.0048 | 0.0063 | 0.0089 | 0.0116 | 75% |
| Np–F | 2.296 | 1 | 0.0032 | 0.0035 | 0.0045 | 0.0060 | 0.0083 | 0.0108 | 71% |
| Np–F | 2.303 | 1 | 0.0035 | 0.0041 | 0.0057 | 0.0077 | 0.0109 | 0.0142 | 62% |
| Np–F | 2.305 | 1 | 0.0037 | 0.0044 | 0.0061 | 0.0083 | 0.0119 | 0.0156 | 63% |
| Np–F | 2.314 | 1 | 0.0039 | 0.0049 | 0.0071 | 0.0098 | 0.0141 | 0.0184 | 55% |
| Np–F | 2.315 | 1 | 0.0036 | 0.0041 | 0.0057 | 0.0077 | 0.0110 | 0.0144 | 60% |
| Np–F | 2.323 | 1 | 0.0032 | 0.0037 | 0.0051 | 0.0067 | 0.0095 | 0.0124 | 69% |
| Np–F | 2.326 | 1 | 0.0036 | 0.0042 | 0.0059 | 0.0080 | 0.0114 | 0.0149 | 60% |
| Np–F | 2.337 | 1 | 0.0038 | 0.0044 | 0.0061 | 0.0083 | 0.0119 | 0.0156 | 63% |
| Np–F | 2.345 | 1 | 0.0037 | 0.0043 | 0.0061 | 0.0084 | 0.0119 | 0.0156 | 58% |
| Np–F | 2.347 | 1 | 0.0035 | 0.0044 | 0.0063 | 0.0086 | 0.0123 | 0.0161 | 55% |
| Np–F | 2.350 | 1 | 0.0033 | 0.0037 | 0.0050 | 0.0067 | 0.0094 | 0.0123 | 67% |
| Np–F | 2.353 | 1 | 0.0035 | 0.0039 | 0.0054 | 0.0073 | 0.0104 | 0.0135 | 71% |
| Np–F | 2.358 | 1 | 0.0035 | 0.0044 | 0.0064 | 0.0087 | 0.0125 | 0.0164 | 64% |
| Np–F | 2.359 | 1 | 0.0033 | 0.0039 | 0.0054 | 0.0073 | 0.0103 | 0.0135 | 77% |
| Np–F | 2.361 | 1 | 0.0042 | 0.0053 | 0.0078 | 0.0109 | 0.0157 | 0.0206 | 44% |
| Np–F | 2.366 | 1 | 0.0040 | 0.0050 | 0.0073 | 0.0101 | 0.0145 | 0.0191 | 61% |
| Np–F | 2.374 | 1 | 0.0036 | 0.0044 | 0.0064 | 0.0088 | 0.0126 | 0.0165 | 61% |
| Np–F | 2.385 | 1 | 0.0039 | 0.0050 | 0.0074 | 0.0102 | 0.0147 | 0.0193 | 46% |
| Np–F | 2.406 | 1 | 0.0037 | 0.0043 | 0.0060 | 0.0082 | 0.0117 | 0.0153 | 68% |
| Np–F | 2.418 | 1 | 0.0037 | 0.0045 | 0.0065 | 0.0088 | 0.0127 | 0.0166 | 68% |

Where a shell is narrow, a measurement sees its thermal σ² and the static variance of its lengths added together. By kind, and split at any gap of over 0.2 Å, these are:

| Pair | Contacts in the primitive cell | Mean length (Å) | Static variance (Å²) | Thermal σ² at 20 K (Å²) | At 300 K | Range of lengths (Å) | Range of σ² at 300 K |
| --- | --- | --- | --- | --- | --- | --- | --- |
| Ge–F | 15 | 2.043 | 0.0260 | 0.0044 | 0.0141 | 1.886 to 2.345 | 0.0037 to 0.0507 |
| Np–F | 38 | 2.281 | 0.0085 | 0.0033 | 0.0070 | 2.053 to 2.418 | 0.0024 to 0.0109 |

### Pair distribution

Every pair within 13.5 Å adds a Gaussian of variance σ² at its distance. With ρᵢⱼ(r) the pairs of two elements per Å and per atom, each counted from both of its atoms, ρ the atoms per Å³ and w an element's weight, G(r) = Σ wᵢ·wⱼ·ρᵢⱼ(r)/(⟨w⟩²·r) − 4πr·ρ. Here ρ = 1/17.192. For X-rays w is taken as the atomic number, and for neutrons it is the natural element's scattering length in pymatgen's table. At 300 K, in 1/Å²:

| r (Å) | X-rays | neutrons |
| --- | --- | --- |
| 1.20 | −0.88 | −0.88 |
| 1.30 | −0.95 | −0.95 |
| 1.40 | −1.02 | −1.02 |
| 1.50 | −1.10 | −1.10 |
| 1.60 | −1.17 | −1.17 |
| 1.70 | −1.23 | −1.23 |
| 1.80 | −1.13 | −0.95 |
| 1.90 | −0.58 | 0.16 |
| 2.00 | −0.30 | 0.12 |
| 2.10 | 0.50 | 0.44 |
| 2.20 | 1.80 | 1.48 |
| 2.30 | 3.25 | 2.72 |
| 2.40 | 1.45 | 1.31 |
| 2.50 | −0.73 | −0.16 |
| 2.60 | −1.37 | 0.01 |
| 2.70 | −1.38 | 0.66 |
| 2.80 | −1.43 | 0.68 |
| 2.90 | −1.59 | 0.18 |
| 3.00 | −1.75 | −0.38 |
| 3.10 | −1.89 | −0.82 |
| 3.20 | −1.99 | −1.11 |
| 3.30 | −2.09 | −1.32 |
| 3.40 | −2.17 | −1.46 |
| 3.50 | −2.22 | −1.55 |
| 3.60 | −2.16 | −1.55 |
| 3.70 | −1.90 | −1.38 |
| 3.80 | −1.27 | −1.05 |
| 3.90 | −0.03 | −0.58 |
| 4.00 | 0.01 | −0.23 |
| 4.10 | 0.40 | 0.43 |
| 4.20 | 1.23 | 1.11 |
| 4.30 | 1.40 | 1.36 |
| 4.40 | 3.52 | 1.64 |
| 4.50 | 7.39 | 2.05 |
| 4.60 | 6.52 | 1.78 |
| 4.70 | 2.30 | 1.08 |
| 4.80 | 0.22 | 0.74 |
| 4.90 | −0.29 | 0.55 |
| 5.00 | −0.63 | 0.28 |
| 5.10 | −0.89 | 0.01 |
| 5.20 | −1.12 | −0.22 |
| 5.30 | −1.36 | −0.41 |
| 5.40 | −1.46 | −0.56 |
| 5.50 | −1.23 | −0.64 |
| 5.60 | −0.70 | −0.66 |
| 5.70 | −0.15 | −0.69 |
| 5.80 | −0.07 | −0.75 |
| 5.90 | −0.50 | −0.79 |
| 6.00 | −0.66 | −0.66 |
| 6.10 | −0.23 | −0.33 |
| 6.20 | 0.59 | 0.12 |
| 6.30 | 1.74 | 0.66 |
| 6.40 | 2.47 | 1.07 |
| 6.50 | 1.77 | 1.01 |
| 6.60 | 0.41 | 0.59 |
| 6.70 | −0.45 | 0.17 |
| 6.80 | −0.98 | −0.13 |
| 6.90 | −1.44 | −0.36 |
| 7.00 | −1.63 | −0.49 |
| 7.10 | −1.63 | −0.55 |
| 7.20 | −1.69 | −0.60 |
| 7.30 | −1.79 | −0.65 |
| 7.40 | −1.83 | −0.67 |
| 7.50 | −1.78 | −0.67 |
| 7.60 | −1.66 | −0.64 |
| 7.70 | −1.59 | −0.56 |
| 7.80 | −1.50 | −0.42 |
| 7.90 | −1.18 | −0.24 |
| 8.00 | −0.82 | −0.08 |

### Kinetic energies and isotopes

An atom's kinetic energy K is half of its share of every mode's energy, and its mean force constant is its mass times its mean square angular frequency. K exceeds the classical 3kT/2 by an amount that, when hot, goes as the force constant over the mass, so among one element's sites the stiffest draws the heavy isotopes most. Modes too soft to count elsewhere are given their classical energy here. For a nominal isotope one unit heavier than the element's mean mass m, whether or not it has one, ln β = (K/kT − 3/2)/(m + 1), to first order in the mass. For the first site below at 300 K that is (43.423/25.852 − 1.5)/(19.00 + 1) = 8.98×10⁻³. Between two phases at equilibrium the difference of their 1000 ln β is the vibrational part of the fractionation, per thousand. In the heaviest elements the nucleus's size matters more.

| Element | Atoms | Nearest neighbour (Å) | K at 20 K (meV) | K at 300 K | K at 600 K | Force constant (N/m) | 1000 ln β at 300 K | At 600 K |
| --- | --- | --- | --- | --- | --- | --- | --- | --- |
| F | 1 | 1.973 | 20.724 | 43.423 | 79.963 | 73 | 8.98 | 2.33 |
| F | 1 | 1.886 | 24.435 | 45.033 | 80.821 | 100 | 12.10 | 3.16 |
| F | 1 | 2.280 | 20.485 | 43.044 | 79.751 | 67 | 8.25 | 2.12 |
| F | 1 | 1.904 | 22.360 | 44.206 | 80.386 | 87 | 10.50 | 2.74 |
| F | 1 | 1.957 | 22.427 | 43.785 | 80.143 | 79 | 9.69 | 2.50 |
| F | 1 | 1.933 | 21.114 | 43.535 | 80.018 | 75 | 9.20 | 2.38 |
| F | 1 | 2.220 | 21.758 | 43.657 | 80.077 | 77 | 9.44 | 2.44 |
| F | 1 | 2.315 | 19.549 | 42.655 | 79.544 | 60 | 7.50 | 1.92 |
| F | 1 | 2.141 | 20.147 | 43.497 | 80.011 | 75 | 9.13 | 2.37 |
| F | 1 | 2.229 | 20.883 | 43.098 | 79.776 | 68 | 8.36 | 2.15 |
| F | 1 | 2.128 | 20.788 | 43.683 | 80.111 | 78 | 9.49 | 2.47 |
| F | 1 | 2.057 | 21.696 | 44.833 | 80.770 | 99 | 11.71 | 3.11 |
| F | 1 | 2.284 | 22.611 | 43.845 | 80.166 | 79 | 9.80 | 2.52 |
| F | 1 | 2.305 | 22.442 | 43.677 | 80.074 | 77 | 9.48 | 2.44 |
| F | 1 | 2.277 | 22.061 | 43.636 | 80.059 | 76 | 9.40 | 2.42 |
| F | 1 | 2.116 | 19.067 | 42.685 | 79.574 | 61 | 7.56 | 1.95 |
| F | 1 | 2.208 | 22.164 | 43.782 | 80.142 | 79 | 9.68 | 2.50 |
| F | 1 | 2.303 | 19.794 | 42.646 | 79.538 | 60 | 7.48 | 1.92 |
| F | 1 | 2.275 | 21.403 | 43.315 | 79.890 | 71 | 8.77 | 2.26 |
| F | 1 | 2.314 | 20.314 | 42.747 | 79.587 | 62 | 7.68 | 1.96 |
| F | 1 | 2.157 | 20.157 | 43.297 | 79.899 | 71 | 8.74 | 2.27 |
| F | 1 | 1.952 | 21.195 | 43.446 | 79.970 | 74 | 9.03 | 2.33 |
| F | 1 | 2.053 | 22.352 | 44.952 | 80.824 | 101 | 11.94 | 3.16 |
| F | 1 | 2.083 | 20.661 | 43.977 | 80.284 | 84 | 10.06 | 2.64 |
| F | 1 | 2.041 | 20.138 | 42.960 | 79.712 | 66 | 8.09 | 2.09 |
| F | 1 | 1.910 | 22.623 | 44.174 | 80.365 | 86 | 10.44 | 2.72 |
| F | 1 | 1.925 | 22.704 | 44.244 | 80.394 | 87 | 10.57 | 2.74 |
| F | 1 | 1.917 | 23.381 | 44.387 | 80.465 | 89 | 10.85 | 2.81 |
| Ge | 1 | 1.952 | 14.457 | 41.095 | 78.741 | 138 | 1.22 | 0.31 |
| Ge | 1 | 1.904 | 15.738 | 42.045 | 79.251 | 198 | 1.72 | 0.45 |
| Ge | 1 | 1.886 | 15.806 | 42.165 | 79.317 | 206 | 1.78 | 0.46 |
| Ge | 1 | 1.957 | 13.697 | 40.913 | 78.646 | 127 | 1.12 | 0.29 |
| Np | 1 | 2.057 | 11.608 | 40.682 | 78.541 | 375 | not calculated | not calculated |
| Np | 1 | 2.157 | 11.529 | 40.392 | 78.378 | 311 | not calculated | not calculated |
| Np | 1 | 2.208 | 11.400 | 40.284 | 78.321 | 289 | not calculated | not calculated |
| Np | 1 | 2.141 | 11.424 | 40.274 | 78.317 | 288 | not calculated | not calculated |
| Np | 1 | 2.053 | 11.604 | 40.707 | 78.556 | 381 | not calculated | not calculated |

## Limits

As a test, six supercells were drawn from the harmonic phonons' own distribution of displacements, with zero-point motion. This is the rms force that the harmonic constants miss in them, as a share of the whole, at the first of 100, 300 and 600 K where it passes 40%. A large share need not shift an element's mean frequency much.

| T (K) | All atoms of ordering F3-1 | F | Ge | Np |
| --- | --- | --- | --- | --- |
| 300 | 53% | 52% | 69% | 40% |

| T (K) | All atoms of ordering F3-2 | F | Ge | Np |
| --- | --- | --- | --- | --- |
| 300 | 47% | 48% | 50% | 43% |

The motion is harmonic, so the peaks are symmetric. These values have no error bar of their own. For these phonons DFT's structure of ordering F3-1 was relaxed afresh in PET-OMat, which changed it by 10.1% in volume and up to 0.69 Å in an atom's place. The phonons are those of the result, which can differ from the search's structure too. The potential has no spins, so magnetic order, its heat capacity and its coupling to the lattice are left out. For these phonons DFT's structure of ordering F3-2 was relaxed afresh in PET-OMat, which changed it by 8.8% in volume and up to 0.64 Å in an atom's place. The phonons are those of the result, which can differ from the search's structure too. In ordering F3-1 53% of the rms force at 300 K isn't harmonic, so its values at that temperature and above are rough. In ordering F3-2 47% of the rms force at 300 K isn't harmonic, so its values at that temperature and above are rough. No separate long-range electric term is added to the phonons, so the splitting of longitudinal from transverse optical modes is missing at Γ and rough near it.


Relaxed in PET-OMat, ordering F3-2 of S4 has the same structure as S11, with no atom over 0.03 Å from its counterpart. So these
  values are that one structure's, and can't tell those polymorphs apart.